# Raman spectra of a single crystal: BaSr2Br3Cl3, polymorph F1

The nominal charges in BaSr2Br3Cl3 are Ba +2, Sr +2, Br -1 and Cl -1.

## Ordering F1-22 (P1)

It stands for 92% of the polymorph at 300 K. Its modes are its own, so what follows isn't averaged with other orderings.

The modes are from r²SCAN+rVV10, and the response to a field from r²SCAN, in our DFT code.

A single crystal shows a mode's Raman tensor entry by entry. With the laser polarised along i and the analyser along j, a line's area goes as the square of the entry ij, summed over a degenerate mode's partners, times (ν₀ − ν)⁴ (n + 1)/ν, as in a powder. The tensors are those calculated for the Raman spectrum, in the Cartesian axes of the relaxed cell, and are printed in its log.

The largest area is that of the mode at 78 cm⁻¹ (A) in the geometry yy, where the squared entry is 0.0429 Å⁴/amu. With that as 100, at 532 nm and 300 K, the areas are:

| cm⁻¹ | Symmetry | xx | yy | zz | yz | xz | xy |
| --- | --- | --- | --- | --- | --- | --- | --- |
| 44.8 | A | 0.5 | 0.3 | 0.0 | 0.2 | 0.6 | 0.3 |
| 47.1 | A | 0.0 | 0.1 | 6.5 | 0.2 | 0.5 | 0.6 |
| 54.0 | A | 0.7 | 8.6 | 1.9 | 3.1 | 2.0 | 0.5 |
| 55.0 | A | 0.3 | 2.1 | 0.6 | 0.7 | 0.2 | 0.6 |
| 55.0 | A | 2.3 | 6.2 | 5.5 | 0.2 | 2.3 | 0.2 |
| 56.8 | A | 4.2 | 0.0 | 0.2 | 0.4 | 3.0 | 1.2 |
| 58.6 | A | 0.7 | 3.4 | 1.1 | 0.3 | 0.6 | 0.2 |
| 59.9 | A | 0.6 | 6.2 | 6.5 | 0.9 | 1.3 | 0.2 |
| 61.4 | A | 38.7 | 0.8 | 35.8 | 9.2 | 2.6 | 1.2 |
| 62.0 | A | 1.6 | 0.1 | 1.5 | 0.7 | 2.0 | 0.5 |
| 63.5 | A | 14.4 | 1.8 | 20.1 | 8.4 | 1.4 | 0.2 |
| 65.2 | A | 0.0 | 1.1 | 6.4 | 1.6 | 0.5 | 0.5 |
| 66.1 | A | 8.4 | 44.3 | 2.0 | 2.0 | 3.5 | 0.7 |
| 66.6 | A | 2.5 | 0.0 | 0.4 | 0.1 | 0.0 | 0.5 |
| 67.5 | A | 1.6 | 0.9 | 11.5 | 14.6 | 6.1 | 8.1 |
| 68.3 | A | 1.5 | 13.8 | 0.6 | 7.5 | 0.1 | 3.6 |
| 70.2 | A | 1.3 | 2.2 | 0.9 | 0.5 | 0.6 | 0.1 |
| 70.3 | A | 1.0 | 2.4 | 4.4 | 0.0 | 0.2 | 1.1 |
| 71.8 | A | 4.6 | 0.0 | 0.7 | 1.5 | 0.0 | 0.0 |
| 73.3 | A | 0.6 | 0.2 | 1.0 | 3.3 | 0.5 | 0.2 |
| 73.5 | A | 13.1 | 0.0 | 6.4 | 1.5 | 0.0 | 0.7 |
| 75.1 | A | 3.2 | 7.6 | 5.8 | 0.0 | 0.5 | 0.0 |
| 76.1 | A | 2.2 | 2.0 | 0.2 | 0.1 | 0.5 | 0.5 |
| 77.6 | A | 81.9 | 100.0 | 3.1 | 46.1 | 3.6 | 0.3 |
| 78.3 | A | 8.4 | 5.2 | 3.5 | 1.7 | 3.5 | 0.1 |
| 78.8 | A | 0.7 | 0.0 | 9.0 | 6.0 | 1.5 | 1.1 |
| 79.4 | A | 2.1 | 6.1 | 8.5 | 2.4 | 3.1 | 4.9 |
| 82.2 | A | 0.5 | 0.9 | 8.2 | 3.7 | 0.2 | 2.6 |
| 82.7 | A | 1.6 | 10.1 | 7.0 | 5.6 | 6.5 | 0.2 |
| 83.8 | A | 0.0 | 1.5 | 0.0 | 0.2 | 4.8 | 0.0 |
| 84.3 | A | 16.0 | 0.0 | 1.1 | 0.2 | 1.1 | 0.3 |
| 84.9 | A | 11.8 | 12.0 | 0.7 | 3.7 | 1.1 | 0.1 |
| 86.3 | A | 1.4 | 0.1 | 6.6 | 1.0 | 0.7 | 2.2 |
| 87.5 | A | 0.2 | 1.6 | 0.5 | 0.0 | 13.5 | 2.1 |
| 87.7 | A | 3.2 | 0.6 | 15.2 | 13.5 | 3.1 | 2.3 |
| 89.5 | A | 32.0 | 37.2 | 0.8 | 5.6 | 0.0 | 1.0 |
| 90.7 | A | 11.6 | 2.3 | 0.2 | 23.1 | 14.8 | 0.5 |
| 91.6 | A | 18.5 | 0.5 | 19.6 | 1.2 | 0.7 | 0.5 |
| 92.2 | A | 0.2 | 32.3 | 20.7 | 0.0 | 17.6 | 6.7 |
| 93.3 | A | 0.0 | 8.9 | 1.4 | 8.9 | 1.2 | 2.2 |
| 94.9 | A | 12.9 | 2.9 | 14.0 | 1.4 | 4.9 | 2.2 |
| 95.5 | A | 0.7 | 0.8 | 6.9 | 0.1 | 14.7 | 0.0 |
| 96.2 | A | 18.3 | 1.1 | 48.0 | 0.1 | 20.4 | 5.7 |
| 96.5 | A | 1.5 | 6.6 | 0.5 | 2.9 | 2.0 | 0.4 |
| 97.7 | A | 0.0 | 18.1 | 0.3 | 6.1 | 10.1 | 22.9 |
| 98.7 | A | 3.6 | 10.1 | 0.3 | 0.8 | 4.6 | 0.1 |
| 99.3 | A | 1.0 | 4.9 | 6.9 | 0.1 | 43.4 | 0.0 |
| 100.1 | A | 0.0 | 5.6 | 2.5 | 0.7 | 0.0 | 3.9 |
| 100.6 | A | 2.0 | 0.2 | 29.3 | 8.6 | 35.2 | 35.9 |
| 101.1 | A | 11.6 | 6.8 | 25.2 | 2.2 | 16.3 | 19.9 |
| 101.7 | A | 0.6 | 0.5 | 0.6 | 0.3 | 1.5 | 0.5 |
| 102.5 | A | 0.6 | 21.1 | 18.1 | 22.1 | 7.5 | 10.0 |
| 103.3 | A | 1.0 | 5.3 | 3.1 | 0.5 | 4.4 | 37.5 |
| 105.4 | A | 0.8 | 2.7 | 5.9 | 16.6 | 23.1 | 12.8 |
| 107.0 | A | 1.8 | 0.1 | 8.1 | 3.5 | 0.5 | 0.1 |
| 107.6 | A | 0.0 | 1.6 | 3.8 | 1.7 | 4.5 | 23.2 |
| 109.7 | A | 9.4 | 6.6 | 4.7 | 4.1 | 14.3 | 10.2 |
| 111.0 | A | 0.5 | 1.1 | 0.3 | 0.2 | 1.3 | 4.3 |
| 113.2 | A | 7.1 | 0.7 | 1.5 | 0.1 | 2.6 | 2.2 |
| 114.1 | A | 3.0 | 2.3 | 0.0 | 0.0 | 0.1 | 0.1 |
| 115.7 | A | 0.0 | 0.3 | 2.6 | 4.4 | 2.3 | 9.6 |
| 116.9 | A | 0.6 | 0.0 | 1.7 | 0.0 | 1.8 | 0.2 |
| 117.7 | A | 1.1 | 0.1 | 0.2 | 0.1 | 0.2 | 1.1 |
| 120.6 | A | 1.1 | 0.3 | 0.0 | 0.0 | 0.6 | 2.0 |
| 122.9 | A | 1.2 | 0.7 | 0.1 | 0.1 | 0.0 | 0.0 |
| 123.7 | A | 0.2 | 0.1 | 0.1 | 0.7 | 0.9 | 0.6 |
| 126.5 | A | 0.5 | 3.3 | 0.0 | 0.0 | 0.0 | 0.3 |
| 128.0 | A | 0.9 | 7.5 | 0.0 | 0.1 | 0.0 | 0.1 |
| 139.5 | A | 0.1 | 1.6 | 0.0 | 0.0 | 0.7 | 1.1 |
| 152.1 | A | 0.1 | 0.1 | 0.6 | 0.8 | 0.1 | 0.1 |
| 153.2 | A | 0.9 | 0.3 | 0.0 | 0.9 | 1.2 | 0.3 |
| 154.1 | A | 0.4 | 0.6 | 0.0 | 0.0 | 0.1 | 0.0 |
| 155.5 | A | 0.0 | 0.1 | 1.2 | 0.0 | 0.0 | 0.0 |
| 158.3 | A | 1.9 | 0.6 | 0.0 | 2.7 | 0.8 | 0.0 |
| 158.9 | A | 3.5 | 0.1 | 0.4 | 0.0 | 6.0 | 0.2 |
| 162.1 | A | 0.0 | 0.1 | 0.8 | 0.2 | 0.6 | 0.0 |
| 164.0 | A | 0.2 | 1.5 | 0.2 | 0.4 | 1.6 | 0.3 |
| 165.0 | A | 2.8 | 0.0 | 1.4 | 0.4 | 0.5 | 16.2 |
| 166.9 | A | 3.6 | 0.2 | 1.1 | 0.5 | 0.3 | 4.2 |
| 168.3 | A | 4.1 | 1.1 | 0.0 | 0.0 | 2.6 | 1.0 |
| 171.0 | A | 2.7 | 0.6 | 0.2 | 0.0 | 2.6 | 2.1 |
| 175.0 | A | 3.2 | 2.6 | 0.0 | 1.8 | 10.0 | 0.0 |
| 177.0 | A | 34.1 | 0.4 | 39.9 | 0.0 | 78.9 | 13.3 |
| 179.9 | A | 14.8 | 0.8 | 14.6 | 1.8 | 44.4 | 3.0 |
| 181.3 | A | 10.8 | 0.0 | 6.2 | 3.9 | 24.3 | 13.4 |
| 181.7 | A | 1.2 | 3.2 | 6.0 | 1.4 | 14.3 | 8.6 |
| 182.7 | A | 0.3 | 1.5 | 0.1 | 1.0 | 0.6 | 15.8 |
| 186.4 | A | 7.1 | 44.6 | 0.0 | 22.1 | 5.6 | 3.7 |
| 188.2 | A | 25.0 | 42.8 | 1.3 | 47.4 | 16.0 | 3.5 |
| 189.1 | A | 2.9 | 14.7 | 2.5 | 12.5 | 0.6 | 2.4 |
| 190.9 | A | 4.9 | 5.3 | 0.3 | 1.3 | 5.9 | 15.4 |
| 191.9 | A | 0.7 | 35.2 | 11.9 | 1.2 | 1.1 | 0.1 |
| 193.2 | A | 9.2 | 13.4 | 1.8 | 26.7 | 0.4 | 0.4 |
| 194.0 | A | 1.4 | 17.1 | 14.5 | 0.5 | 3.0 | 52.1 |
| 195.7 | A | 2.8 | 5.5 | 31.1 | 31.1 | 13.0 | 1.4 |
| 196.0 | A | 1.3 | 8.9 | 0.0 | 0.1 | 12.9 | 18.0 |
| 197.0 | A | 0.4 | 41.3 | 47.1 | 0.0 | 6.4 | 1.2 |
| 198.9 | A | 0.1 | 0.0 | 1.5 | 24.2 | 1.3 | 4.3 |
| 199.5 | A | 0.0 | 21.4 | 6.4 | 5.7 | 1.2 | 0.2 |
| 201.7 | A | 0.4 | 3.8 | 0.1 | 6.5 | 0.0 | 1.0 |
| 202.2 | A | 0.0 | 8.8 | 6.6 | 8.9 | 0.1 | 0.0 |
| 202.9 | A | 4.8 | 18.8 | 4.4 | 12.3 | 1.3 | 12.8 |
| 205.0 | A | 0.0 | 1.6 | 0.2 | 1.6 | 4.8 | 17.3 |
| 206.5 | A | 0.4 | 0.2 | 0.7 | 1.6 | 0.1 | 6.5 |
| 208.4 | A | 0.3 | 2.7 | 1.9 | 0.7 | 0.0 | 0.2 |

The polar modes' values are for transverse waves, and a geometry that makes a longitudinal or an oblique wave would shift them.

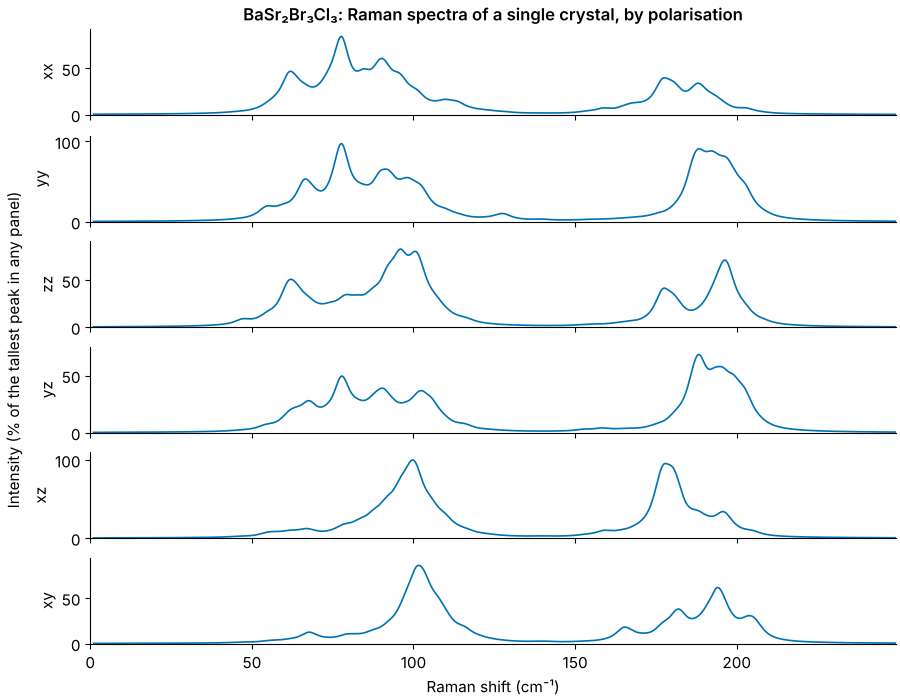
The Raman spectra of a single crystal of ordering F1-22 (P1) at 532 nm and 300 K, with resonance left out. Each panel's two letters are the Cartesian axes along which the incoming and the scattered light are polarised, and each has its own scale. Lines are drawn 6 cm⁻¹ wide.
